# The search for the structures of LuTiFeIrPt (part 2 of 2)

LuTiFeIrPt is treated as an alloy, with no charges. A search relaxed 30874 starts, in cells of up to 60 atoms, and found 3362 distinct states, numbered from the lowest. These energies come from a learned interatomic potential, not from DFT, and are for static structures at zero pressure. They are in meV per atom above the lowest state. A structure is given by its space group, its conventional cell in Å and degrees, and one atom of each site, with its Wyckoff position and fractional coordinates. Wave vectors and meshes refer to the primitive cell that was calculated, which isn't always the one printed. An atom's neighbours are those within 1.2 times the distance of its nearest, with each distance scaled by the two atoms' covalent radii, and any within the sum of those radii.

## The low-lying structures

S18, with 40 atoms in the cell that was calculated:
P1; a 6.573, b 8.534, c 12.015, α 79.8, β 82.1, γ 90.0
Lu 0.616 0.682 0.400
Lu 0.818 0.383 0.597
Lu 0.616 0.184 0.400
Lu 0.816 0.883 0.598
Lu 0.117 0.685 0.399
Lu 0.316 0.383 0.596
Lu 0.116 0.181 0.399
Lu 0.317 0.884 0.598
Ti 0.674 0.992 0.167
Ti 0.758 0.076 0.830
Ti 0.678 0.490 0.169
Ti 0.763 0.574 0.828
Ti 0.174 0.991 0.168
Ti 0.259 0.076 0.830
Ti 0.170 0.490 0.169
Ti 0.255 0.574 0.828
Fe 0.715 0.280 0.996
Fe 0.966 0.533 0.998
Fe 0.720 0.787 0.999
Fe 0.967 0.033 0.999
Fe 0.507 0.322 0.834
Fe 0.220 0.280 0.996
Fe 0.212 0.787 0.999
Fe 0.466 0.033 0.998
Ir 0.424 0.742 0.168
Ir 0.009 0.326 0.828
Ir 0.424 0.240 0.168
Ir 0.009 0.825 0.828
Ir 0.924 0.740 0.169
Ir 0.467 0.534 0.998
Ir 0.924 0.241 0.168
Ir 0.509 0.827 0.829
Pt 0.053 0.118 0.653
Pt 0.382 0.947 0.344
Pt 0.054 0.620 0.651
Pt 0.379 0.447 0.343
Pt 0.552 0.121 0.656
Pt 0.878 0.947 0.344
Pt 0.552 0.616 0.656
Pt 0.881 0.446 0.345
Lu has 15 neighbours at 2.76–3.56 Å; Ti has 13 or 14 neighbours at 2.56–3.47 Å (uncounted ones from 3.33); Fe has 8 to 12 neighbours at 2.49–3.24 Å (uncounted ones from 2.86, among them Pt); Ir has 8 to 12 neighbours at 2.57–3.17 Å (uncounted ones from 2.88); Pt has 7 neighbours at 2.61–3.00 Å (uncounted ones from 2.95, among them Fe/Ir).
Volume 16.42 Å³/atom. Energy +6.9 meV/atom.

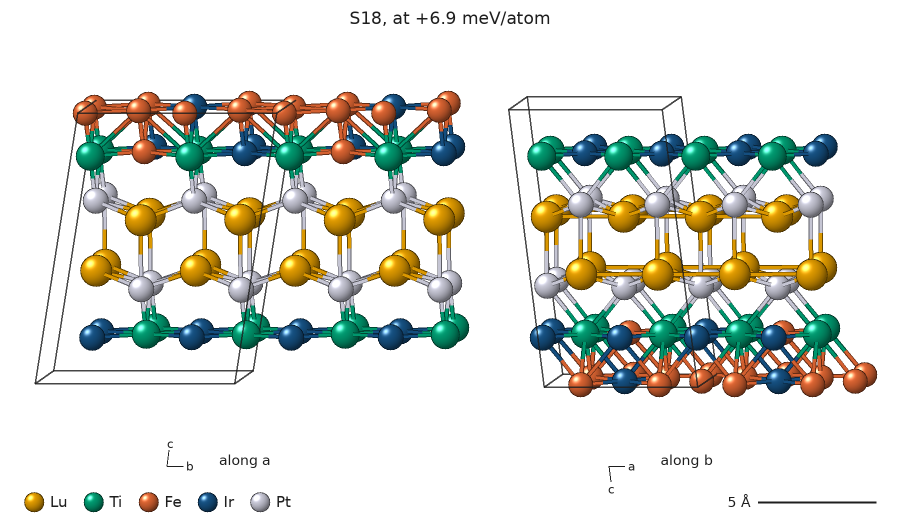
S18, at +6.9 meV/atom, seen along a (left) and along b (right), with its conventional cell outlined.

S19, with 40 atoms in the cell that was calculated:
Cm; a 25.394, b 4.304, c 13.019, α 90.0, β 112.7, γ 90.0
Lu 2a 0.805 0.500 0.101
Lu 2a 0.904 0.000 0.300
Lu 2a 0.803 0.500 0.349
Lu 2a 0.900 0.000 0.546
Lu 2a 0.799 0.500 0.597
Lu 2a 0.898 0.000 0.795
Lu 2a 0.803 0.500 0.850
Lu 2a 0.903 0.000 0.050
Ti 2a 0.687 0.000 0.258
Ti 2a 0.517 0.000 0.637
Ti 2a 0.686 0.000 0.514
Ti 2a 0.514 0.000 0.880
Ti 2a 0.518 0.000 0.132
Ti 2a 0.602 0.500 0.946
Ti 2a 0.691 0.000 0.012
Ti 2a 0.519 0.000 0.390
Fe 2a 0.605 0.500 0.463
Fe 2a 0.602 0.000 0.068
Fe 2a 0.604 0.500 0.703
Fe 2a 0.685 0.500 0.649
Fe 2a 0.685 0.000 0.764
Fe 2a 0.604 0.000 0.584
Fe 2a 0.602 0.500 0.191
Fe 2a 0.603 0.000 0.822
Ir 2a 0.690 0.500 0.135
Ir 2a 0.519 0.500 0.263
Ir 2a 0.686 0.500 0.386
Ir 2a 0.517 0.500 0.514
Ir 2a 0.603 0.000 0.324
Ir 2a 0.514 0.500 0.759
Ir 2a 0.689 0.500 0.890
Ir 2a 0.515 0.500 0.004
Pt 2a 0.929 0.500 0.446
Pt 2a 0.773 0.000 0.451
Pt 2a 0.926 0.500 0.691
Pt 2a 0.770 0.000 0.705
Pt 2a 0.928 0.500 0.942
Pt 2a 0.777 0.000 0.952
Pt 2a 0.932 0.500 0.197
Pt 2a 0.777 0.000 0.204
Lu has 13 or 15 neighbours at 2.74–3.59 Å (uncounted ones from 3.50); Ti has 12 to 14 neighbours at 2.54–3.50 Å (uncounted ones from 3.18); Fe has 8 to 13 neighbours at 2.43–3.50 Å (uncounted ones from 2.88); Ir has 8 or 12 neighbours at 2.56–3.18 Å (uncounted ones from 2.90); Pt has 7 neighbours at 2.57–3.00 Å (uncounted ones from 2.93, among them Ir).
Volume 16.41 Å³/atom. Energy +7.0 meV/atom.

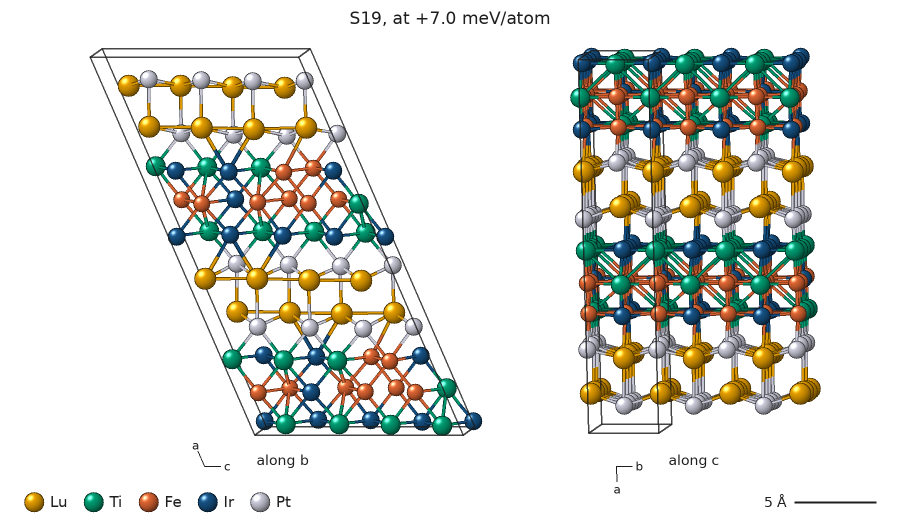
S19, at +7.0 meV/atom, seen along b (left) and along c (right), with its conventional cell outlined.

S20, with 40 atoms in the cell that was calculated:
Cm; a 25.380, b 4.304, c 12.994, α 90.0, β 112.5, γ 90.0
Lu 2a 0.668 0.500 0.891
Lu 2a 0.768 0.000 0.590
Lu 2a 0.669 0.500 0.141
Lu 2a 0.768 0.000 0.839
Lu 2a 0.669 0.500 0.389
Lu 2a 0.767 0.000 0.089
Lu 2a 0.669 0.500 0.641
Lu 2a 0.768 0.000 0.340
Ti 2a 0.553 0.000 0.804
Ti 2a 0.884 0.500 0.677
Ti 2a 0.552 0.000 0.054
Ti 2a 0.885 0.500 0.927
Ti 2a 0.880 0.500 0.172
Ti 2a 0.972 0.000 0.242
Ti 2a 0.554 0.000 0.555
Ti 2a 0.883 0.500 0.428
Fe 2a 0.968 0.000 0.740
Fe 2a 0.969 0.500 0.117
Fe 2a 0.969 0.000 0.992
Fe 2a 0.555 0.500 0.428
Fe 2a 0.555 0.000 0.304
Fe 2a 0.969 0.500 0.615
Fe 2a 0.971 0.000 0.491
Fe 2a 0.968 0.500 0.865
Ir 2a 0.553 0.500 0.929
Ir 2a 0.883 0.000 0.551
Ir 2a 0.556 0.500 0.179
Ir 2a 0.884 0.000 0.802
Ir 2a 0.969 0.500 0.361
Ir 2a 0.883 0.000 0.053
Ir 2a 0.554 0.500 0.680
Ir 2a 0.882 0.000 0.299
Pt 2a 0.795 0.500 0.486
Pt 2a 0.641 0.000 0.995
Pt 2a 0.796 0.500 0.736
Pt 2a 0.641 0.000 0.245
Pt 2a 0.794 0.500 0.983
Pt 2a 0.639 0.000 0.492
Pt 2a 0.795 0.500 0.236
Pt 2a 0.642 0.000 0.746
Lu has 13 or 15 neighbours at 2.76–3.57 Å (uncounted ones from 3.42); Ti has 12 to 14 neighbours at 2.52–3.49 Å (uncounted ones from 3.21); Fe has 8 to 14 neighbours at 2.52–3.42 Å (uncounted ones from 2.93); Ir has 8 or 10 neighbours at 2.56–3.18 Å (uncounted ones from 2.93, among them Pt); Pt has 7 neighbours at 2.56–3.01 Å (uncounted ones from 2.93, among them Ir).
Volume 16.39 Å³/atom. Energy +7.1 meV/atom.

S21, with 40 atoms in the cell that was calculated:
P1; a 6.413, b 8.692, c 12.034, α 100.4, β 97.7, γ 90.0
Lu 0.496 0.655 0.598
Lu 0.697 0.856 0.402
Lu 0.996 0.152 0.598
Lu 0.196 0.353 0.400
Lu 0.998 0.665 0.599
Lu 0.199 0.866 0.401
Lu 0.498 0.162 0.597
Lu 0.699 0.363 0.402
Ti 0.054 0.959 0.828
Ti 0.140 0.559 0.170
Ti 0.554 0.470 0.828
Ti 0.097 0.259 0.000
Ti 0.640 0.556 0.172
Ti 0.055 0.473 0.830
Ti 0.140 0.045 0.172
Ti 0.597 0.252 0.000
Fe 0.597 0.758 0.000
Fe 0.843 0.000 0.000
Fe 0.638 0.048 0.164
Fe 0.350 0.514 0.000
Fe 0.556 0.966 0.835
Fe 0.097 0.759 0.000
Fe 0.351 0.999 0.000
Fe 0.844 0.514 0.000
Ir 0.887 0.802 0.173
Ir 0.307 0.715 0.827
Ir 0.390 0.302 0.173
Ir 0.805 0.215 0.826
Ir 0.394 0.802 0.173
Ir 0.801 0.715 0.827
Ir 0.892 0.302 0.173
Ir 0.303 0.215 0.826
Pt 0.750 0.923 0.656
Pt 0.429 0.595 0.348
Pt 0.255 0.421 0.651
Pt 0.922 0.094 0.344
Pt 0.272 0.924 0.655
Pt 0.940 0.597 0.348
Pt 0.766 0.422 0.651
Pt 0.445 0.096 0.344
Lu has 14 or 15 neighbours at 2.77–3.63 Å (uncounted ones from 3.54, among them Fe); Ti has 12 or 14 neighbours at 2.57–3.55 Å (uncounted ones from 3.21); Fe has 8 to 14 neighbours at 2.49–3.58 Å (uncounted ones from 2.91); Ir has 8 neighbours at 2.57–3.14 Å (uncounted ones from 2.91, among them Ir/Pt); Pt has 7 neighbours at 2.61–2.98 Å (uncounted ones from 2.95, among them Ir/Pt).
Volume 16.34 Å³/atom. Energy +7.1 meV/atom.

S22, with 40 atoms in the cell that was calculated:
P1; a 6.423, b 8.675, c 12.035, α 100.4, β 97.7, γ 90.0
Lu 0.401 0.551 0.598
Lu 0.104 0.763 0.402
Lu 0.406 0.050 0.598
Lu 0.104 0.240 0.401
Lu 0.906 0.550 0.598
Lu 0.605 0.740 0.402
Lu 0.901 0.051 0.598
Lu 0.604 0.262 0.401
Ti 0.462 0.354 0.831
Ti 0.048 0.951 0.175
Ti 0.461 0.864 0.830
Ti 0.005 0.649 0.006
Ti 0.961 0.353 0.830
Ti 0.962 0.864 0.831
Ti 0.548 0.439 0.175
Ti 0.505 0.656 0.006
Fe 0.005 0.152 0.003
Fe 0.254 0.395 0.003
Fe 0.045 0.438 0.165
Fe 0.256 0.909 0.003
Fe 0.545 0.946 0.165
Fe 0.505 0.152 0.003
Fe 0.756 0.394 0.003
Fe 0.754 0.909 0.003
Ir 0.298 0.195 0.175
Ir 0.211 0.108 0.830
Ir 0.298 0.695 0.177
Ir 0.211 0.608 0.830
Ir 0.798 0.195 0.175
Ir 0.711 0.108 0.829
Ir 0.798 0.695 0.177
Ir 0.711 0.609 0.830
Pt 0.166 0.816 0.654
Pt 0.322 0.488 0.346
Pt 0.168 0.313 0.654
Pt 0.359 0.987 0.346
Pt 0.668 0.813 0.654
Pt 0.859 0.488 0.346
Pt 0.666 0.316 0.654
Pt 0.822 0.987 0.346
Lu has 14 or 15 neighbours at 2.77–3.60 Å (uncounted ones from 3.56, among them Fe); Ti has 12 or 14 neighbours at 2.57–3.52 Å (uncounted ones from 3.21); Fe has 8 to 13 neighbours at 2.48–3.56 Å (uncounted ones from 2.91); Ir has 8 neighbours at 2.57–3.17 Å (uncounted ones from 2.91, among them Ir/Pt); Pt has 7 neighbours at 2.60–2.96 Å (uncounted ones from 2.94, among them Ir/Pt).
Volume 16.34 Å³/atom. Energy +7.3 meV/atom.

S23, with 40 atoms in the cell that was calculated:
P1; a 6.573, b 8.533, c 12.013, α 79.8, β 82.1, γ 90.0
Lu 0.617 0.619 0.401
Lu 0.819 0.818 0.598
Lu 0.616 0.114 0.401
Lu 0.816 0.316 0.600
Lu 0.115 0.616 0.401
Lu 0.315 0.817 0.598
Lu 0.116 0.117 0.402
Lu 0.316 0.316 0.600
Ti 0.675 0.924 0.169
Ti 0.756 0.510 0.830
Ti 0.670 0.425 0.171
Ti 0.760 0.008 0.832
Ti 0.173 0.924 0.168
Ti 0.262 0.510 0.829
Ti 0.177 0.424 0.172
Ti 0.257 0.008 0.832
Fe 0.713 0.213 0.000
Fe 0.706 0.720 0.997
Fe 0.966 0.966 0.000
Fe 0.508 0.758 0.834
Fe 0.219 0.213 0.000
Fe 0.466 0.466 0.000
Fe 0.228 0.720 0.997
Fe 0.467 0.968 0.000
Ir 0.424 0.673 0.171
Ir 0.009 0.760 0.831
Ir 0.967 0.468 0.000
Ir 0.424 0.175 0.171
Ir 0.008 0.258 0.831
Ir 0.924 0.676 0.168
Ir 0.924 0.173 0.170
Ir 0.509 0.260 0.830
Pt 0.052 0.552 0.655
Pt 0.378 0.880 0.345
Pt 0.052 0.054 0.655
Pt 0.381 0.380 0.348
Pt 0.553 0.556 0.655
Pt 0.882 0.881 0.345
Pt 0.552 0.049 0.658
Pt 0.878 0.380 0.345
Lu has 15 neighbours at 2.76–3.58 Å; Ti has 13 or 14 neighbours at 2.56–3.47 Å (uncounted ones from 3.33); Fe has 8 to 12 neighbours at 2.47–3.23 Å (uncounted ones from 2.88, among them Pt); Ir has 8 to 12 neighbours at 2.57–3.18 Å (uncounted ones from 2.92); Pt has 7 neighbours at 2.60–3.01 Å (uncounted ones from 2.95, among them Fe/Ir).
Volume 16.42 Å³/atom. Energy +7.3 meV/atom.

S24, with 40 atoms in the cell that was calculated:
P1; a 6.573, b 8.533, c 12.012, α 79.8, β 82.1, γ 90.0
Lu 0.619 0.681 0.400
Lu 0.821 0.383 0.597
Lu 0.619 0.183 0.400
Lu 0.819 0.883 0.599
Lu 0.119 0.684 0.401
Lu 0.317 0.382 0.598
Lu 0.118 0.180 0.400
Lu 0.319 0.883 0.599
Ti 0.678 0.991 0.168
Ti 0.763 0.075 0.831
Ti 0.673 0.489 0.171
Ti 0.758 0.575 0.828
Ti 0.175 0.991 0.169
Ti 0.259 0.075 0.831
Ti 0.180 0.489 0.170
Ti 0.265 0.575 0.829
Fe 0.709 0.280 0.996
Fe 0.716 0.786 0.000
Fe 0.969 0.033 0.999
Fe 0.510 0.324 0.834
Fe 0.231 0.280 0.996
Fe 0.470 0.534 0.999
Fe 0.222 0.786 0.000
Fe 0.469 0.031 0.999
Ir 0.426 0.739 0.170
Ir 0.011 0.324 0.830
Ir 0.968 0.531 0.999
Ir 0.427 0.240 0.170
Ir 0.011 0.826 0.830
Ir 0.927 0.741 0.169
Ir 0.927 0.239 0.167
Ir 0.511 0.824 0.829
Pt 0.055 0.118 0.654
Pt 0.385 0.946 0.345
Pt 0.055 0.620 0.654
Pt 0.380 0.445 0.347
Pt 0.555 0.121 0.657
Pt 0.881 0.946 0.345
Pt 0.555 0.616 0.654
Pt 0.885 0.446 0.344
Lu has 15 neighbours at 2.76–3.57 Å; Ti has 13 or 14 neighbours at 2.56–3.47 Å (uncounted ones from 3.33); Fe has 8 to 12 neighbours at 2.47–3.23 Å (uncounted ones from 2.88, among them Pt); Ir has 8 to 12 neighbours at 2.57–3.18 Å (uncounted ones from 2.92); Pt has 7 neighbours at 2.60–3.01 Å (uncounted ones from 2.95, among them Fe/Ir).
Volume 16.42 Å³/atom. Energy +7.4 meV/atom.

S25, with 40 atoms in the cell that was calculated:
P1; a 6.406, b 8.698, c 12.035, α 79.6, β 82.3, γ 90.0
Lu 0.854 0.764 0.599
Lu 0.154 0.570 0.402
Lu 0.854 0.277 0.599
Lu 0.153 0.069 0.401
Lu 0.355 0.771 0.598
Lu 0.652 0.569 0.403
Lu 0.354 0.270 0.598
Lu 0.654 0.070 0.401
Ti 0.211 0.377 0.172
Ti 0.796 0.962 0.831
Ti 0.211 0.877 0.171
Ti 0.712 0.379 0.167
Ti 0.255 0.174 0.994
Ti 0.298 0.965 0.822
Ti 0.713 0.879 0.164
Ti 0.255 0.669 0.994
Fe 0.796 0.463 0.830
Fe 0.755 0.173 0.996
Fe 0.008 0.921 0.998
Fe 0.755 0.669 0.996
Fe 0.000 0.422 0.994
Fe 0.296 0.462 0.833
Fe 0.501 0.921 0.998
Fe 0.511 0.422 0.994
Ir 0.047 0.714 0.824
Ir 0.963 0.128 0.171
Ir 0.047 0.214 0.824
Ir 0.963 0.627 0.171
Ir 0.549 0.714 0.824
Ir 0.460 0.128 0.170
Ir 0.549 0.214 0.824
Ir 0.460 0.627 0.171
Pt 0.916 0.334 0.347
Pt 0.096 0.506 0.657
Pt 0.914 0.833 0.346
Pt 0.085 0.008 0.649
Pt 0.419 0.333 0.346
Pt 0.584 0.506 0.657
Pt 0.420 0.834 0.345
Pt 0.599 0.008 0.649
Lu has 14 or 15 neighbours at 2.76–3.60 Å (uncounted ones from 3.43, among them Fe); Ti has 12 or 14 neighbours at 2.54–3.54 Å (uncounted ones from 3.20); Fe has 8 to 14 neighbours at 2.48–3.51 Å (uncounted ones from 2.95); Ir has 8 neighbours at 2.57–3.17 Å (uncounted ones from 2.92, among them Ir/Pt); Pt has 7 neighbours at 2.59–2.99 Å (uncounted ones from 2.92, among them Ir).
Volume 16.34 Å³/atom. Energy +7.4 meV/atom.

S26, with 30 atoms in the cell that was calculated:
Pmmn (origin choice 1); a 3.262, b 4.269, c 35.324, α 90.0, β 90.0, γ 90.0
Lu 2b 0.500 0.000 0.365
Lu 2b 0.000 0.500 0.299
Lu 2b 0.000 0.500 0.033
Ti 2a 0.500 0.500 0.442
Ti 2a 0.000 0.000 0.222
Ti 2a 0.000 0.000 0.110
Fe 2b 0.500 0.000 0.499
Fe 2b 0.000 0.500 0.166
Fe 2b 0.500 0.000 0.166
Ir 2a 0.500 0.500 0.223
Ir 2a 0.000 0.000 0.442
Ir 2a 0.000 0.000 0.890
Pt 2b 0.000 0.500 0.384
Pt 2b 0.500 0.000 0.281
Pt 2b 0.500 0.000 0.051
Lu has 15 neighbours at 2.77–3.55 Å; Ti has 14 neighbours at 2.56–3.47 Å; Fe has 8 to 12 neighbours at 2.56–2.93 Å (uncounted ones from 2.92); Ir has 8 or 12 neighbours at 2.58–3.18 Å (uncounted ones from 2.97, among them Ir); Pt has 7 neighbours at 2.63–2.98 Å (uncounted ones from 2.96, among them Ir).
Volume 16.40 Å³/atom. Energy +7.5 meV/atom.

S27, with 40 atoms in the cell that was calculated:
Cm; a 6.431, b 8.653, c 23.707, α 90.0, β 97.8, γ 90.0
Lu 4b 0.408 0.740 0.300
Lu 2a 0.111 0.000 0.202
Lu 4b 0.607 0.249 0.698
Lu 2a 0.406 0.000 0.797
Lu 2a 0.606 0.000 0.201
Lu 2a 0.906 0.000 0.796
Ti 4b 0.550 0.745 0.085
Ti 2a 0.049 0.000 0.581
Ti 4b 0.464 0.745 0.913
Ti 2a 0.964 0.000 0.413
Ti 2a 0.507 0.000 0.999
Ti 2a 0.549 0.000 0.582
Fe 2a 0.467 0.000 0.417
Fe 2a 0.008 0.000 0.999
Fe 4b 0.257 0.250 0.999
Fe 4b 0.507 0.250 0.497
Fe 2a 0.261 0.000 0.497
Fe 2a 0.752 0.000 0.497
Ir 2a 0.305 0.000 0.086
Ir 4b 0.714 0.750 0.412
Ir 4b 0.299 0.750 0.583
Ir 2a 0.218 0.000 0.912
Ir 2a 0.796 0.000 0.086
Ir 2a 0.710 0.000 0.912
Pt 4b 0.344 0.251 0.173
Pt 4b 0.670 0.250 0.825
Pt 2a 0.342 0.000 0.670
Pt 2a 0.655 0.000 0.327
Pt 2a 0.188 0.000 0.327
Pt 2a 0.845 0.000 0.670
Lu has 14 or 15 neighbours at 2.77–3.60 Å (uncounted ones from 3.56, among them Fe); Ti has 12 or 14 neighbours at 2.55–3.52 Å (uncounted ones from 3.21); Fe has 8 to 14 neighbours at 2.45–3.22 Å (uncounted ones from 2.94); Ir has 8 or 10 neighbours at 2.56–3.19 Å (uncounted ones from 2.94, among them Ir); Pt has 7 neighbours at 2.59–2.98 Å (uncounted ones from 2.95, among them Ir/Pt).
Volume 16.34 Å³/atom. Energy +7.5 meV/atom.

S28, with 40 atoms in the cell that was calculated:
Cm; a 25.401, b 4.266, c 13.154, α 90.0, β 112.9, γ 90.0
Lu 2a 0.940 0.500 0.173
Lu 2a 0.537 0.500 0.620
Lu 2a 0.939 0.500 0.421
Lu 2a 0.537 0.500 0.870
Lu 2a 0.938 0.500 0.670
Lu 2a 0.539 0.500 0.122
Lu 2a 0.939 0.500 0.923
Lu 2a 0.539 0.500 0.372
Ti 2a 0.823 0.000 0.085
Ti 2a 0.654 0.000 0.710
Ti 2a 0.824 0.000 0.332
Ti 2a 0.653 0.000 0.956
Ti 2a 0.824 0.000 0.586
Ti 2a 0.653 0.000 0.205
Ti 2a 0.822 0.000 0.837
Ti 2a 0.654 0.000 0.461
Fe 2a 0.740 0.500 0.771
Fe 2a 0.738 0.000 0.144
Fe 2a 0.738 0.500 0.020
Fe 2a 0.821 0.500 0.711
Fe 2a 0.738 0.500 0.266
Fe 2a 0.739 0.000 0.650
Fe 2a 0.741 0.500 0.531
Fe 2a 0.738 0.000 0.897
Ir 2a 0.824 0.500 0.208
Ir 2a 0.654 0.500 0.585
Ir 2a 0.823 0.500 0.459
Ir 2a 0.653 0.500 0.832
Ir 2a 0.738 0.000 0.396
Ir 2a 0.653 0.500 0.079
Ir 2a 0.824 0.500 0.961
Ir 2a 0.655 0.500 0.335
Pt 2a 0.566 0.000 0.518
Pt 2a 0.912 0.000 0.275
Pt 2a 0.565 0.000 0.766
Pt 2a 0.910 0.000 0.524
Pt 2a 0.565 0.000 0.015
Pt 2a 0.908 0.000 0.775
Pt 2a 0.567 0.000 0.269
Pt 2a 0.912 0.000 0.027
Lu has 15 neighbours at 2.76–3.56 Å; Ti has 12 to 14 neighbours at 2.55–3.48 Å (uncounted ones from 3.32); Fe has 8 or 12 neighbours at 2.45–3.22 Å (uncounted ones from 2.86); Ir has 8 to 12 neighbours at 2.57–3.18 Å (uncounted ones from 2.92); Pt has 7 neighbours at 2.58–3.02 Å (uncounted ones from 2.95, among them Fe/Ir).
Volume 16.42 Å³/atom. Energy +7.6 meV/atom.

S29, with 30 atoms in the cell that was calculated:
P1; a 5.389, b 7.843, c 12.006, α 88.9, β 77.1, γ 85.3
Lu 0.530 0.834 0.599
Lu 0.460 0.166 0.402
Lu 0.863 0.167 0.600
Lu 0.804 0.500 0.402
Lu 0.204 0.499 0.599
Lu 0.129 0.834 0.400
Ti 0.078 0.997 0.830
Ti 0.905 0.998 0.170
Ti 0.422 0.336 0.829
Ti 0.248 0.336 0.171
Ti 0.750 0.667 0.831
Ti 0.584 0.668 0.169
Fe 0.334 0.828 0.999
Fe 0.748 0.335 0.165
Fe 0.667 0.173 0.004
Fe 0.496 0.502 0.001
Fe 0.990 0.501 0.003
Fe 0.831 0.832 0.000
Ir 0.413 0.998 0.170
Ir 0.585 0.999 0.831
Ir 0.167 0.166 0.001
Ir 0.917 0.335 0.830
Ir 0.080 0.668 0.171
Ir 0.248 0.665 0.830
Pt 0.335 0.166 0.656
Pt 0.655 0.832 0.347
Pt 0.677 0.502 0.654
Pt 0.987 0.167 0.342
Pt 0.002 0.832 0.654
Pt 0.336 0.501 0.344
Lu has 15 neighbours at 2.76–3.57 Å; Ti has 13 or 14 neighbours at 2.56–3.48 Å (uncounted ones from 3.36); Fe has 8 to 12 neighbours at 2.48–3.23 Å (uncounted ones from 2.87, among them Pt); Ir has 8 to 10 neighbours at 2.57–3.18 Å (uncounted ones from 2.89, among them Pt); Pt has 7 neighbours at 2.61–3.01 Å (uncounted ones from 2.95, among them Fe/Ir).
Volume 16.43 Å³/atom. Energy +7.8 meV/atom.

S30, with 40 atoms in the cell that was calculated:
P-1; a 6.416, b 8.690, c 12.044, α 79.4, β 82.3, γ 90.0
Lu 2i 0.602 0.596 0.598
Lu 2i 0.901 0.393 0.400
Lu 2i 0.600 0.104 0.597
Lu 2i 0.898 0.907 0.402
Ti 2i 0.957 0.201 0.172
Ti 2i 0.544 0.288 0.827
Ti 2i 0.957 0.716 0.170
Ti 1c 0.000 0.500 0.000
Ti 1e 0.500 0.500 0.000
Fe 2i 0.541 0.791 0.836
Fe 1a 0.000 0.000 0.000
Fe 2i 0.747 0.758 0.999
Fe 2i 0.746 0.242 0.001
Fe 1d 0.500 0.000 0.000
Ir 2i 0.703 0.958 0.173
Ir 2i 0.790 0.042 0.827
Ir 2i 0.707 0.458 0.173
Ir 2i 0.794 0.542 0.826
Pt 2i 0.844 0.336 0.651
Pt 2i 0.669 0.663 0.349
Pt 2i 0.824 0.836 0.656
Pt 2i 0.652 0.166 0.344
Lu has 14 or 15 neighbours at 2.77–3.64 Å (uncounted ones from 3.55, among them Fe); Ti has 12 or 14 neighbours at 2.58–3.54 Å (uncounted ones from 3.21); Fe has 8 to 14 neighbours at 2.48–3.57 Å (uncounted ones from 2.91); Ir has 8 neighbours at 2.57–3.14 Å (uncounted ones from 2.91, among them Ir/Pt); Pt has 7 neighbours at 2.61–2.98 Å (uncounted ones from 2.95, among them Ir/Pt).
Volume 16.35 Å³/atom. Energy +7.8 meV/atom.

S31, with 40 atoms in the cell that was calculated:
P1; a 6.413, b 8.693, c 12.030, α 79.6, β 82.4, γ 90.0
Lu 0.603 0.340 0.599
Lu 0.903 0.140 0.401
Lu 0.104 0.844 0.597
Lu 0.403 0.643 0.402
Lu 0.101 0.352 0.598
Lu 0.400 0.151 0.403
Lu 0.601 0.855 0.599
Lu 0.901 0.655 0.400
Ti 0.545 0.048 0.827
Ti 0.960 0.448 0.170
Ti 0.045 0.536 0.827
Ti 0.502 0.750 0.001
Ti 0.459 0.450 0.172
Ti 0.545 0.533 0.830
Ti 0.959 0.961 0.173
Ti 0.002 0.751 0.999
Fe 0.002 0.248 0.001
Fe 0.752 0.007 0.000
Fe 0.462 0.959 0.163
Fe 0.252 0.492 0.000
Fe 0.042 0.040 0.837
Fe 0.502 0.248 0.999
Fe 0.252 0.007 0.000
Fe 0.752 0.492 0.000
Ir 0.704 0.205 0.173
Ir 0.800 0.291 0.827
Ir 0.207 0.704 0.173
Ir 0.297 0.791 0.826
Ir 0.213 0.205 0.173
Ir 0.291 0.291 0.827
Ir 0.710 0.704 0.174
Ir 0.794 0.791 0.826
Pt 0.851 0.082 0.656
Pt 0.671 0.410 0.349
Pt 0.345 0.584 0.652
Pt 0.179 0.911 0.344
Pt 0.325 0.084 0.656
Pt 0.159 0.411 0.348
Pt 0.833 0.586 0.651
Pt 0.653 0.912 0.344
Lu has 14 or 15 neighbours at 2.76–3.64 Å (uncounted ones from 3.56, among them Fe); Ti has 12 or 14 neighbours at 2.56–3.55 Å (uncounted ones from 3.21); Fe has 8 to 14 neighbours at 2.49–3.59 Å (uncounted ones from 2.91); Ir has 8 neighbours at 2.57–3.14 Å (uncounted ones from 2.91, among them Ir/Pt); Pt has 7 neighbours at 2.61–2.98 Å (uncounted ones from 2.94, among them Ir/Pt).
Volume 16.34 Å³/atom. Energy +7.8 meV/atom.

S32, with 60 atoms in the cell that was calculated:
Cm; a 70.374, b 3.286, c 8.543, α 90.0, β 93.5, γ 90.0
Lu 2a 0.585 0.000 0.784
Lu 2a 0.618 0.500 0.551
Lu 2a 0.752 0.500 0.618
Lu 2a 0.785 0.000 0.881
Lu 2a 0.918 0.000 0.949
Lu 2a 0.951 0.500 0.716
Lu 2a 0.585 0.000 0.284
Lu 2a 0.617 0.500 0.051
Lu 2a 0.752 0.500 0.111
Lu 2a 0.785 0.000 0.381
Lu 2a 0.918 0.000 0.449
Lu 2a 0.951 0.500 0.216
Ti 2a 0.546 0.000 0.514
Ti 2a 0.656 0.500 0.826
Ti 2a 0.686 0.500 0.589
Ti 2a 0.823 0.000 0.650
Ti 2a 0.879 0.000 0.679
Ti 2a 0.990 0.500 0.985
Ti 2a 0.546 0.000 0.014
Ti 2a 0.656 0.500 0.314
Ti 2a 0.714 0.500 0.343
Ti 2a 0.823 0.000 0.150
Ti 2a 0.879 0.000 0.179
Ti 2a 0.990 0.500 0.485
Fe 2a 0.518 0.000 0.750
Fe 2a 0.518 0.500 0.500
Fe 2a 0.714 0.000 0.603
Fe 2a 0.714 0.500 0.847
Fe 2a 0.851 0.000 0.915
Fe 2a 0.851 0.500 0.665
Fe 2a 0.518 0.000 0.250
Fe 2a 0.518 0.500 0.000
Fe 2a 0.713 0.000 0.087
Fe 2a 0.687 0.500 0.082
Fe 2a 0.851 0.000 0.415
Fe 2a 0.851 0.500 0.165
Ir 2a 0.546 0.500 0.764
Ir 2a 0.656 0.000 0.569
Ir 2a 0.823 0.500 0.900
Ir 2a 0.685 0.000 0.835
Ir 2a 0.880 0.500 0.929
Ir 2a 0.990 0.000 0.735
Ir 2a 0.546 0.500 0.264
Ir 2a 0.657 0.000 0.072
Ir 2a 0.823 0.500 0.400
Ir 2a 0.685 0.000 0.333
Ir 2a 0.880 0.500 0.429
Ir 2a 0.990 0.000 0.235
Pt 2a 0.627 0.000 0.805
Pt 2a 0.575 0.500 0.529
Pt 2a 0.794 0.500 0.636
Pt 2a 0.742 0.000 0.860
Pt 2a 0.960 0.000 0.970
Pt 2a 0.909 0.500 0.694
Pt 2a 0.627 0.000 0.305
Pt 2a 0.575 0.500 0.029
Pt 2a 0.794 0.500 0.135
Pt 2a 0.743 0.000 0.359
Pt 2a 0.960 0.000 0.470
Pt 2a 0.909 0.500 0.194
Lu has 14 or 15 neighbours at 2.76–3.57 Å (uncounted ones from 3.40); Ti has 14 neighbours at 2.56–3.47 Å; Fe has 8 to 12 neighbours at 2.48–3.41 Å (uncounted ones from 2.84); Ir has 9 to 12 neighbours at 2.57–3.21 Å (uncounted ones from 2.92); Pt has 7 neighbours at 2.55–3.02 Å (uncounted ones from 2.84, among them Ir).
Volume 16.43 Å³/atom. Energy +7.9 meV/atom.

S310, with 60 atoms in the cell that was calculated:
Cm; a 8.521, b 6.565, c 35.472, α 90.0, β 96.9, γ 90.0
Lu 4b 0.316 0.252 0.632
Lu 2a 0.590 0.000 0.698
Lu 2a 0.739 0.000 0.969
Lu 4b 0.018 0.251 0.035
Lu 4b 0.151 0.250 0.301
Lu 2a 0.389 0.000 0.777
Lu 2a 0.109 0.000 0.698
Lu 2a 0.232 0.000 0.969
Lu 2a 0.432 0.500 0.364
Ti 4b 0.528 0.749 0.555
Ti 2a 0.390 0.500 0.778
Ti 2a 0.448 0.500 0.893
Ti 4b 0.307 0.750 0.113
Ti 4b 0.362 0.753 0.225
Ti 2a 0.229 0.500 0.440
Ti 2a 0.934 0.500 0.368
Ti 2a 0.446 0.000 0.891
Ti 2a 0.211 0.000 0.440
Fe 4b 0.249 0.250 0.498
Fe 2a 0.999 0.500 0.497
Fe 2a 0.672 0.000 0.836
Fe 4b 0.420 0.267 0.837
Fe 4b 0.085 0.250 0.169
Fe 2a 0.835 0.500 0.168
Fe 2a 0.498 0.500 0.495
Fe 2a 0.165 0.000 0.836
Fe 2a 0.335 0.500 0.169
Ir 4b 0.640 0.750 0.778
Ir 2a 0.278 0.500 0.555
Ir 2a 0.057 0.500 0.112
Ir 4b 0.697 0.750 0.892
Ir 4b 0.469 0.767 0.438
Ir 2a 0.112 0.500 0.225
Ir 2a 0.277 0.000 0.555
Ir 2a 0.057 0.000 0.112
Ir 2a 0.114 0.000 0.225
Pt 2a 0.556 0.000 0.613
Pt 4b 0.359 0.268 0.716
Pt 4b 0.476 0.243 0.951
Pt 2a 0.777 0.500 0.054
Pt 2a 0.893 0.500 0.285
Pt 4b 0.191 0.250 0.382
Pt 2a 0.059 0.000 0.614
Pt 2a 0.278 0.500 0.054
Pt 2a 0.391 0.500 0.282
Lu has 13 to 15 neighbours at 2.69–3.60 Å (uncounted ones from 3.56); Ti has 14 or 15 neighbours at 2.50–3.57 Å; Fe has 6 to 12 neighbours at 2.50–3.00 Å (uncounted ones from 2.78); Ir has 8 to 12 neighbours at 2.57–3.26 Å (uncounted ones from 2.91, among them Ir); Pt has 7 neighbours at 2.61–2.98 Å (uncounted ones from 2.91, among them Ir/Pt).
Volume 16.42 Å³/atom. Energy +26.0 meV/atom.

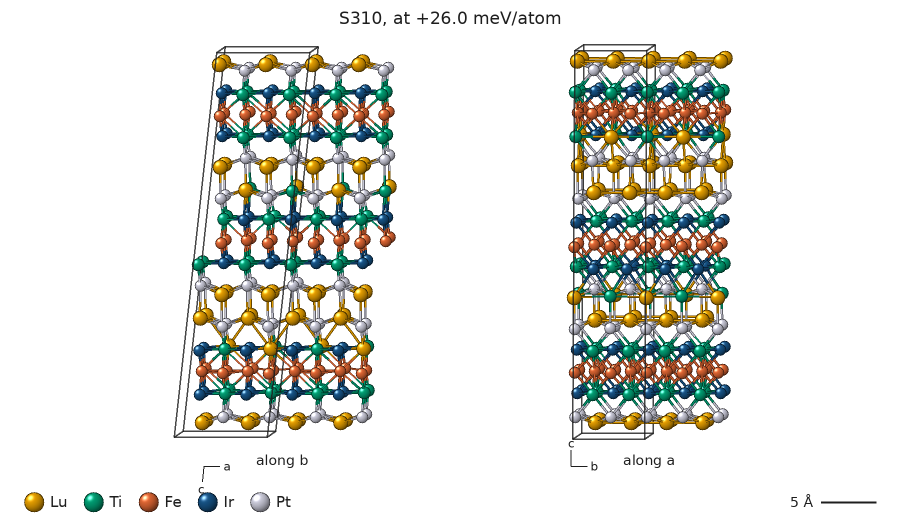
S310, at +26.0 meV/atom, seen along b (left) and along a (right), with its conventional cell outlined.

The lowest state's formation energy from the elements is -0.724 eV per atom. It lies at +122.0 meV/atom against the lowest mixture of the competing phases that were tried. At 0 K in this potential, LuTiFeIrPt is unstable against decomposition into LuPt, TiIr and Fe. In this potential, at 100, 200, 300, 450, 600, 750 and 900 K LuTiFeIrPt is unstable, and would split into Fe, LuPt and TiIr.
